# The search for the structures of Si3Sn2Se9O

The nominal charges in Si3Sn2Se9O are Si +4, Sn +4, Se -2 and O -2. A search relaxed 39241 starts, in cells of up to 60 atoms, and found 4721 distinct states, numbered from the lowest. These energies come from a learned interatomic potential, not from DFT, and are for static structures at zero pressure. They are in meV per atom above the lowest state. A structure is given by its space group, its conventional cell in Å and degrees, and one atom of each site, with its Wyckoff position and fractional coordinates. Wave vectors and meshes refer to the primitive cell that was calculated, which isn't always the one printed. An atom's neighbours are those within 1.2 times the distance of its nearest, with each distance scaled by the two atoms' covalent radii, and any within the sum of those radii.

## The course of the search

Of the states, 109 lie within 5 meV/atom of the lowest, 341 within 10, 1023 within 25, 2568 within 50 and 3210 within 100. After the first search, 3 more lineages each began from starts of their own, and then all were merged. Before the merger the first search ended at +6.8 meV/atom, and the others at +0.9, +15.2 and +5.6. No start reached the lowest state directly: it came from changing or reordering another, so a lower state may well exist. Within 50 meV/atom of it, starts reached 2557 states, 2067 of them only once and 112 twice. By the Chao1 estimate about 18896 more in that range were missed.

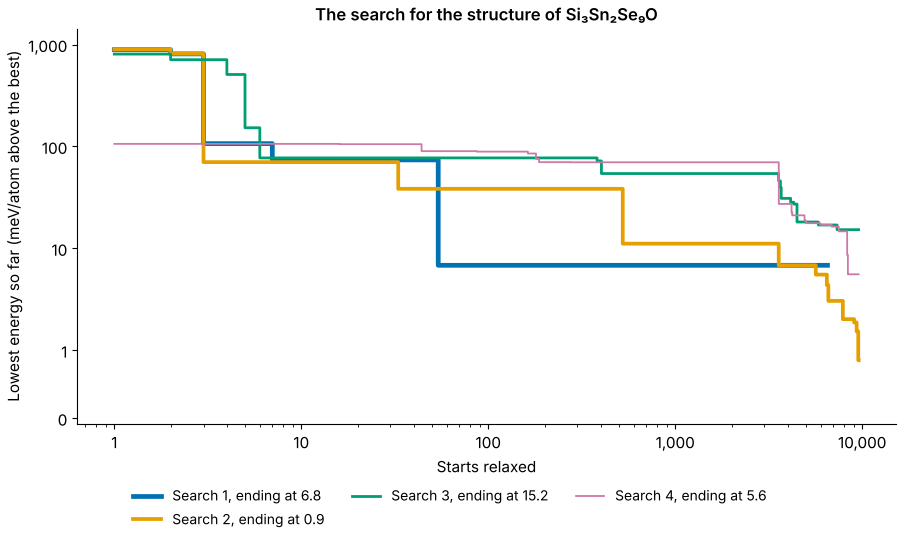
The lowest energy against the number of starts in 4 independent searches, which ended at 6.8, 0.9, 15.2 and 5.6 meV/atom above the lowest state. They were then merged, and 3,960 more starts, not shown, found nothing lower. The energy axis is linear up to 1 meV/atom and logarithmic above.

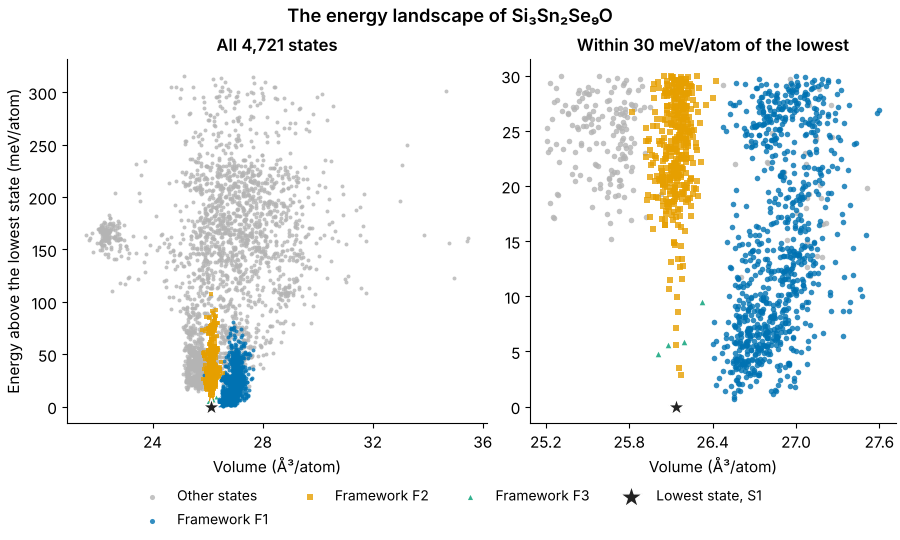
The energy and volume of the 4,721 states that the search relaxed fully, of which 1,452 lie within 30 meV/atom of the lowest. The lowest, S1, has space group C2 and 26.14 Å³/atom. Only the lower starts were followed to the end, so high states are under-counted. A framework's colour marks any state that loosely matches its geometry, in a cell of any size.

## The low-lying structures

S1, with 60 atoms in the cell that was calculated:
C2; a 18.305, b 9.343, c 18.337, α 90.0, β 90.3, γ 90.0
Si 4c 0.648 0.327 0.454
Si 2a 0.000 0.084 0.000
Si 4c 0.544 0.844 0.651
Si 4c 0.967 0.872 0.872
Si 4c 0.869 0.289 0.029
Si 4c 0.750 0.832 0.245
Si 2b 0.000 0.584 0.500
Sn 4c 0.903 0.077 0.704
Sn 4c 0.801 0.088 0.399
Sn 4c 0.906 0.573 0.189
Sn 4c 0.802 0.593 0.912
Se 4c 0.554 0.200 0.405
Se 4c 0.594 0.450 0.546
Se 4c 0.801 0.970 0.157
Se 4c 0.947 0.721 0.082
Se 4c 0.841 0.205 0.808
Se 4c 0.988 0.459 0.745
Se 4c 0.698 0.436 0.356
Se 4c 0.862 0.777 0.828
Se 4c 0.744 0.213 0.506
Se 4c 0.594 0.966 0.555
Se 4c 0.821 0.391 0.130
Se 4c 0.513 0.468 0.769
Se 4c 0.697 0.953 0.338
Se 4c 0.913 0.447 0.947
Se 4c 0.954 0.214 0.597
Se 4c 0.842 0.700 0.294
Se 4c 0.860 0.231 0.297
Se 4c 0.729 0.676 0.021
O 4c 0.939 0.182 0.040
O 4c 0.959 0.986 0.939
Si has 4 Se/O at 1.62–2.29 Å; Sn has 4 Se at 2.52–2.55 Å.
Volume 26.14 Å³/atom. Energy 0.0 meV/atom.
By those neighbours, the Si polyhedra share corners with one another and form isolated groups; no two Sn share an anion. All the bonds between cations and anions together form a three-dimensional network.

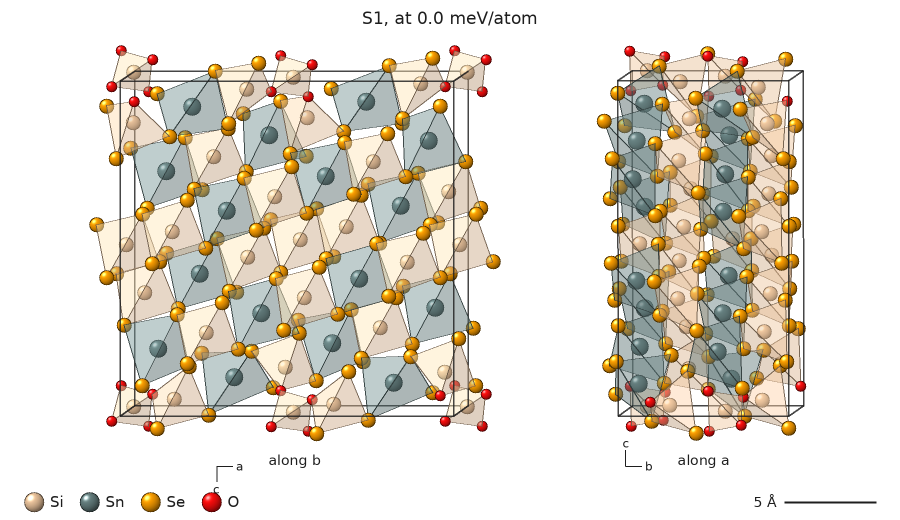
S1, at 0.0 meV/atom, seen along b (left) and along a (right), with its conventional cell outlined. Polyhedra are drawn round Si and Sn.

S2, with 45 atoms in the cell that was calculated:
P1; a 4.731, b 15.452, c 18.069, α 113.4, β 91.6, γ 98.0
Si 0.386 0.197 0.057
Si 0.470 0.405 0.143
Si 0.736 0.985 0.666
Si 0.845 0.226 0.406
Si 0.413 0.359 0.453
Si 0.746 0.041 0.003
Si 0.837 0.194 0.735
Si 0.047 0.594 0.209
Si 0.145 0.802 0.272
Sn 0.740 0.005 0.333
Sn 0.007 0.547 0.520
Sn 0.135 0.784 0.599
Sn 0.041 0.611 0.880
Sn 0.142 0.848 0.957
Sn 0.438 0.396 0.805
Se 0.980 0.128 0.286
Se 0.225 0.288 0.176
Se 0.766 0.499 0.257
Se 0.257 0.452 0.396
Se 0.342 0.704 0.317
Se 0.809 0.666 0.477
Se 0.985 0.903 0.387
Se 0.460 0.890 0.549
Se 0.606 0.131 0.461
Se 0.020 0.088 0.627
Se 0.649 0.286 0.681
Se 0.661 0.448 0.575
Se 0.249 0.508 0.752
Se 0.327 0.666 0.644
Se 0.818 0.725 0.836
Se 0.920 0.894 0.722
Se 0.488 0.930 0.890
Se 0.550 0.091 0.774
Se 0.052 0.121 0.949
Se 0.119 0.286 0.852
Se 0.658 0.313 0.030
Se 0.734 0.507 0.936
Se 0.247 0.499 0.099
Se 0.344 0.734 0.006
Se 0.845 0.693 0.166
Se 0.937 0.970 0.076
Se 0.399 0.891 0.213
O 0.564 0.118 0.065
O 0.629 0.294 0.395
O 0.133 0.293 0.464
Si has 4 Se/O at 1.63–2.29 Å; Sn has 4 Se at 2.52–2.57 Å.
Volume 26.56 Å³/atom. Energy +0.7 meV/atom.
By those neighbours, the Si polyhedra share corners and edges with one another and form isolated groups and chains; the Sn polyhedra share corners and edges with one another and form isolated groups and chains. All the bonds between cations and anions together form sheets.

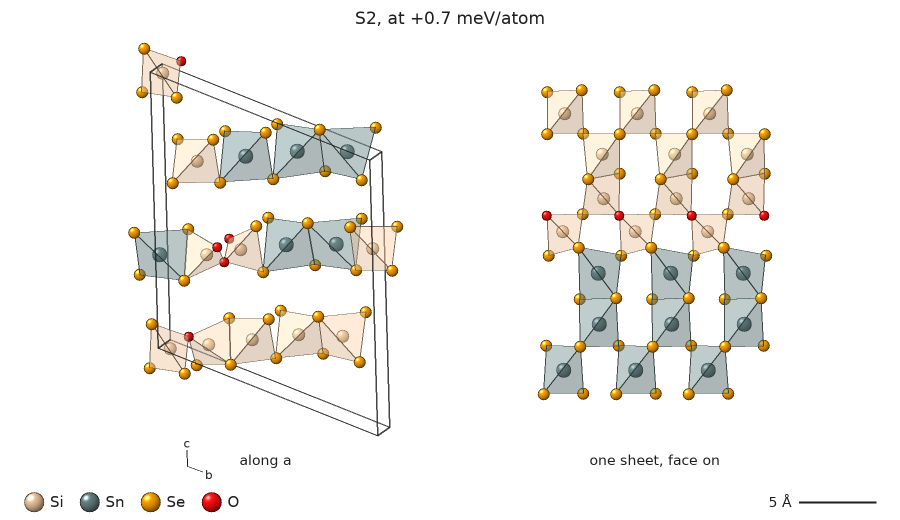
S2, at +0.7 meV/atom, seen along a (left) and as one sheet, face on (right), with its conventional cell outlined. Polyhedra are drawn round Si and Sn.

S3, with 45 atoms in the cell that was calculated:
P1; a 4.725, b 15.428, c 18.078, α 113.1, β 91.6, γ 98.2
Si 0.736 0.014 0.338
Si 0.393 0.192 0.055
Si 0.734 0.981 0.664
Si 0.840 0.220 0.405
Si 0.410 0.353 0.451
Si 0.753 0.036 0.000
Si 0.836 0.189 0.732
Si 0.044 0.616 0.217
Si 0.145 0.824 0.281
Sn 0.457 0.413 0.146
Sn 0.007 0.543 0.517
Sn 0.134 0.780 0.599
Sn 0.044 0.606 0.879
Sn 0.147 0.843 0.955
Sn 0.438 0.391 0.801
Se 0.973 0.116 0.288
Se 0.220 0.272 0.175
Se 0.786 0.522 0.271
Se 0.253 0.447 0.394
Se 0.339 0.724 0.325
Se 0.808 0.664 0.476
Se 0.959 0.925 0.390
Se 0.458 0.886 0.547
Se 0.595 0.120 0.453
Se 0.019 0.084 0.625
Se 0.649 0.282 0.678
Se 0.659 0.443 0.572
Se 0.249 0.506 0.751
Se 0.326 0.660 0.642
Se 0.821 0.721 0.835
Se 0.918 0.890 0.720
Se 0.492 0.925 0.888
Se 0.548 0.086 0.771
Se 0.059 0.117 0.946
Se 0.120 0.280 0.848
Se 0.666 0.306 0.024
Se 0.735 0.499 0.932
Se 0.217 0.523 0.101
Se 0.346 0.729 0.005
Se 0.842 0.716 0.174
Se 0.943 0.965 0.074
Se 0.427 0.915 0.229
O 0.570 0.112 0.062
O 0.625 0.288 0.393
O 0.129 0.287 0.462
Si has 4 Se/O at 1.63–2.28 Å; Sn has 4 Se at 2.52–2.57 Å.
Volume 26.55 Å³/atom. Energy +0.9 meV/atom.
By those neighbours, the Si polyhedra share corners and edges with one another and form isolated groups and chains; the Sn polyhedra share corners and edges with one another and form isolated groups and chains. All the bonds between cations and anions together form sheets.

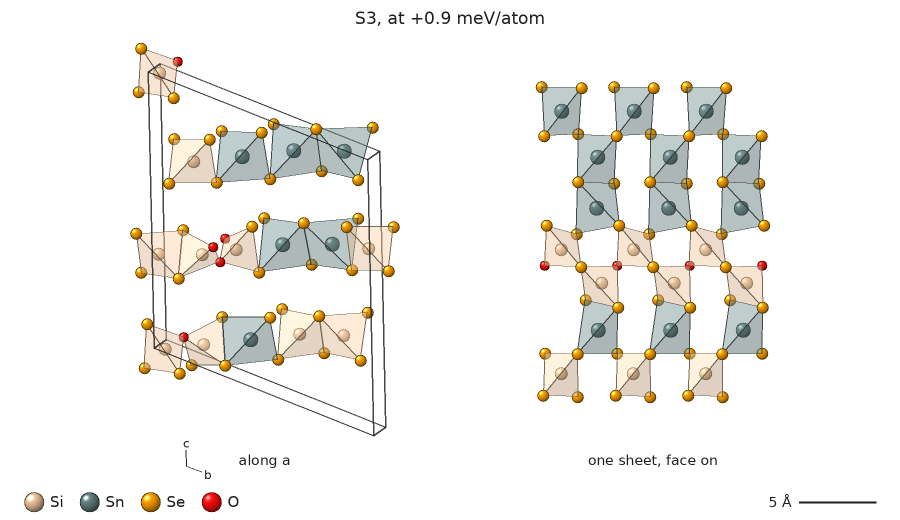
S3, at +0.9 meV/atom, seen along a (left) and as one sheet, face on (right), with its conventional cell outlined. Polyhedra are drawn round Si and Sn.

S4, with 45 atoms in the cell that was calculated:
P1; a 4.727, b 15.299, c 18.288, α 112.2, β 90.7, γ 98.6
Si 0.749 0.995 0.682
Si 0.601 0.784 0.929
Si 0.634 0.793 0.586
Si 0.053 0.659 0.535
Si 0.411 0.389 0.129
Si 0.306 0.180 0.064
Si 0.708 0.993 0.002
Si 0.127 0.813 0.265
Si 0.266 0.153 0.741
Sn 0.994 0.583 0.860
Sn 0.457 0.467 0.482
Sn 0.342 0.229 0.409
Sn 0.727 0.014 0.335
Sn 0.011 0.589 0.192
Sn 0.856 0.346 0.786
Se 0.413 0.893 0.894
Se 0.877 0.870 0.705
Se 0.773 0.696 0.814
Se 0.156 0.462 0.737
Se 0.821 0.571 0.599
Se 0.511 0.229 0.671
Se 0.160 0.349 0.530
Se 0.554 0.121 0.463
Se 0.529 0.918 0.558
Se 0.948 0.900 0.380
Se 0.325 0.712 0.309
Se 0.194 0.561 0.419
Se 0.684 0.481 0.243
Se 0.653 0.347 0.364
Se 0.125 0.285 0.170
Se 0.016 0.130 0.285
Se 0.508 0.084 0.112
Se 0.397 0.908 0.213
Se 0.894 0.885 0.038
Se 0.830 0.715 0.155
Se 0.332 0.688 0.980
Se 0.231 0.480 0.073
Se 0.669 0.468 0.904
Se 0.598 0.283 0.024
Se 0.128 0.261 0.852
Se 0.003 0.089 0.955
Se 0.496 0.063 0.788
O 0.340 0.725 0.589
O 0.005 0.078 0.679
O 0.837 0.728 0.523
Si has 4 Se/O at 1.62–2.29 Å; Sn has 4 Se at 2.52–2.58 Å.
Volume 26.83 Å³/atom. Energy +1.2 meV/atom.
By those neighbours, the Si polyhedra share corners and edges with one another and form isolated groups and chains; the Sn polyhedra share corners and edges with one another and form isolated groups and chains. All the bonds between cations and anions together form sheets.

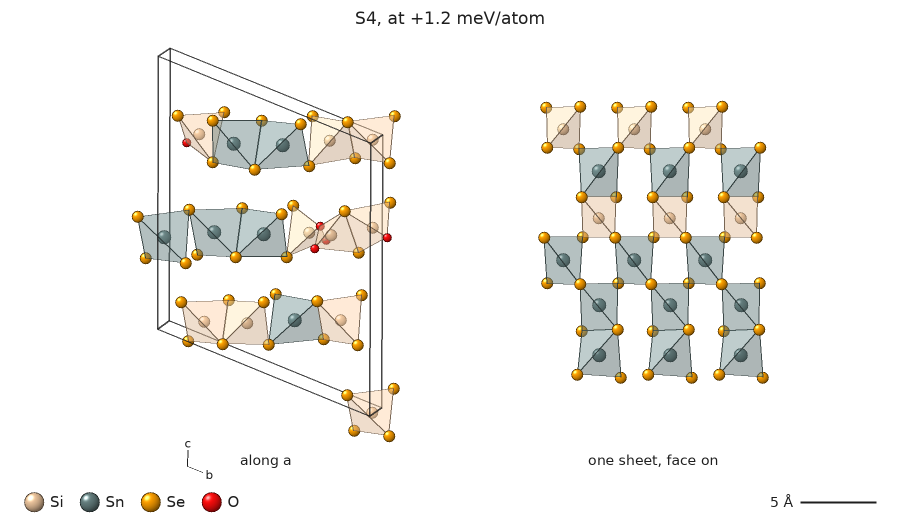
S4, at +1.2 meV/atom, seen along a (left) and as one sheet, face on (right), with its conventional cell outlined. Polyhedra are drawn round Si and Sn.

S5, with 45 atoms in the cell that was calculated:
P1; a 4.732, b 15.345, c 18.061, α 112.4, β 91.5, γ 98.3
Si 0.342 0.182 0.066
Si 0.450 0.389 0.135
Si 0.743 0.997 0.664
Si 0.787 0.209 0.414
Si 0.430 0.366 0.469
Si 0.773 0.049 0.020
Si 0.845 0.206 0.737
Si 0.041 0.578 0.192
Si 0.141 0.786 0.256
Sn 0.727 0.989 0.326
Sn 0.036 0.559 0.516
Sn 0.142 0.796 0.592
Sn 0.049 0.622 0.873
Sn 0.178 0.860 0.954
Sn 0.440 0.408 0.805
Se 0.961 0.130 0.295
Se 0.211 0.285 0.183
Se 0.758 0.486 0.244
Se 0.241 0.440 0.397
Se 0.342 0.685 0.298
Se 0.840 0.675 0.466
Se 0.967 0.878 0.371
Se 0.467 0.910 0.547
Se 0.511 0.096 0.446
Se 0.033 0.105 0.629
Se 0.123 0.282 0.522
Se 0.655 0.300 0.684
Se 0.688 0.475 0.581
Se 0.258 0.519 0.749
Se 0.359 0.680 0.636
Se 0.857 0.744 0.831
Se 0.922 0.899 0.715
Se 0.524 0.961 0.899
Se 0.562 0.099 0.774
Se 0.122 0.296 0.854
Se 0.593 0.285 0.019
Se 0.741 0.520 0.933
Se 0.228 0.479 0.083
Se 0.375 0.738 0.995
Se 0.846 0.679 0.148
Se 0.928 0.955 0.077
Se 0.400 0.880 0.202
O 0.557 0.113 0.078
O 0.614 0.291 0.407
O 0.054 0.117 0.009
Si has 4 Se/O at 1.63–2.28 Å; Sn has 4 Se at 2.52–2.57 Å.
Volume 26.55 Å³/atom. Energy +1.2 meV/atom.
By those neighbours, the Si polyhedra share corners and edges with one another and form isolated groups and chains; the Sn polyhedra share corners and edges with one another and form isolated groups and chains. All the bonds between cations and anions together form sheets.

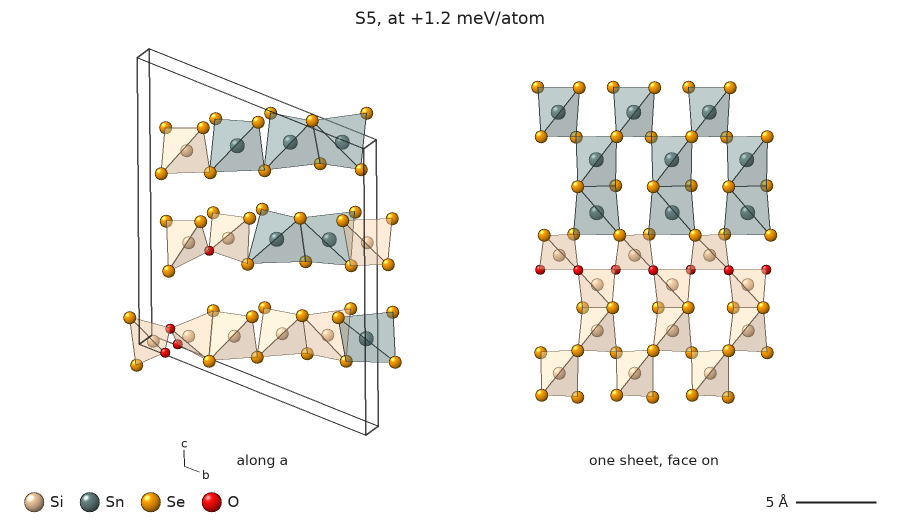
S5, at +1.2 meV/atom, seen along a (left) and as one sheet, face on (right), with its conventional cell outlined. Polyhedra are drawn round Si and Sn.

S6, with 45 atoms in the cell that was calculated:
P1; a 4.719, b 15.230, c 18.326, α 111.5, β 90.5, γ 98.7
Si 0.754 0.007 0.318
Si 0.816 0.217 0.071
Si 0.841 0.208 0.412
Si 0.394 0.342 0.463
Si 0.123 0.821 0.937
Si 0.712 0.009 0.999
Si 0.306 0.189 0.735
Si 0.410 0.398 0.804
Si 0.114 0.849 0.261
Sn 0.411 0.418 0.140
Sn 0.989 0.534 0.517
Sn 0.104 0.773 0.593
Sn 0.706 0.988 0.665
Sn 0.008 0.598 0.868
Sn 0.509 0.656 0.216
Se 0.524 0.108 0.106
Se 0.002 0.132 0.294
Se 0.083 0.304 0.186
Se 0.699 0.537 0.264
Se 0.244 0.433 0.400
Se 0.290 0.772 0.331
Se 0.801 0.655 0.472
Se 0.416 0.882 0.539
Se 0.614 0.083 0.440
Se 0.035 0.104 0.621
Se 0.601 0.296 0.699
Se 0.639 0.437 0.578
Se 0.236 0.493 0.750
Se 0.304 0.652 0.636
Se 0.832 0.723 0.828
Se 0.884 0.871 0.716
Se 0.415 0.919 0.890
Se 0.489 0.093 0.786
Se 0.003 0.118 0.964
Se 0.118 0.291 0.841
Se 0.639 0.315 0.021
Se 0.677 0.489 0.918
Se 0.194 0.536 0.098
Se 0.320 0.721 0.983
Se 0.861 0.742 0.151
Se 0.917 0.912 0.045
Se 0.428 0.939 0.213
O 0.613 0.277 0.409
O 0.930 0.924 0.322
O 0.112 0.273 0.475
Si has 4 Se/O at 1.62–2.29 Å; Sn has 4 Se at 2.52–2.57 Å.
Volume 26.86 Å³/atom. Energy +1.4 meV/atom.
By those neighbours, the Si polyhedra share corners and edges with one another and form isolated groups and chains; the Sn polyhedra share corners and edges with one another and form isolated groups and chains. All the bonds between cations and anions together form sheets.

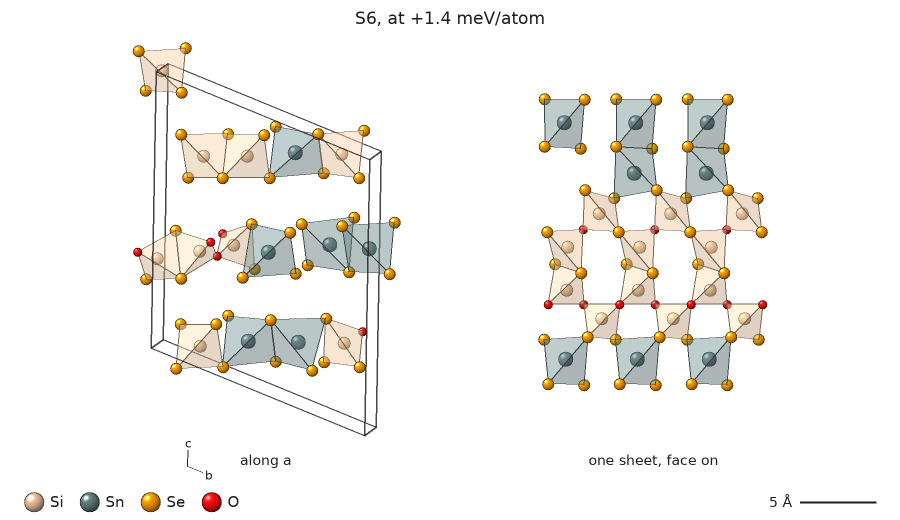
S6, at +1.4 meV/atom, seen along a (left) and as one sheet, face on (right), with its conventional cell outlined. Polyhedra are drawn round Si and Sn.

S7, with 45 atoms in the cell that was calculated:
P1; a 4.742, b 15.390, c 18.070, α 113.0, β 91.4, γ 98.2
Si 0.713 0.997 0.328
Si 0.338 0.177 0.064
Si 0.742 0.993 0.662
Si 0.796 0.204 0.413
Si 0.438 0.360 0.467
Si 0.771 0.044 0.018
Si 0.844 0.202 0.735
Si 0.040 0.600 0.201
Si 0.136 0.809 0.263
Sn 0.447 0.398 0.140
Sn 0.043 0.554 0.515
Sn 0.145 0.791 0.592
Sn 0.047 0.618 0.873
Sn 0.178 0.855 0.952
Sn 0.438 0.403 0.803
Se 0.959 0.114 0.295
Se 0.202 0.273 0.185
Se 0.786 0.511 0.260
Se 0.248 0.433 0.395
Se 0.339 0.709 0.307
Se 0.844 0.669 0.466
Se 0.935 0.903 0.373
Se 0.467 0.902 0.545
Se 0.521 0.089 0.440
Se 0.031 0.099 0.626
Se 0.131 0.279 0.521
Se 0.654 0.294 0.682
Se 0.693 0.470 0.580
Se 0.255 0.514 0.747
Se 0.363 0.676 0.636
Se 0.856 0.738 0.829
Se 0.923 0.897 0.714
Se 0.523 0.955 0.896
Se 0.560 0.096 0.772
Se 0.120 0.293 0.852
Se 0.584 0.275 0.012
Se 0.736 0.517 0.932
Se 0.202 0.500 0.087
Se 0.373 0.736 0.995
Se 0.843 0.699 0.156
Se 0.925 0.950 0.075
Se 0.419 0.903 0.215
O 0.554 0.108 0.075
O 0.622 0.285 0.405
O 0.052 0.111 0.007
Si has 4 Se/O at 1.63–2.29 Å; Sn has 4 Se at 2.52–2.57 Å.
Volume 26.59 Å³/atom. Energy +1.4 meV/atom.
By those neighbours, the Si polyhedra share corners and edges with one another and form isolated groups and chains; the Sn polyhedra share corners and edges with one another and form isolated groups and chains. All the bonds between cations and anions together form sheets.

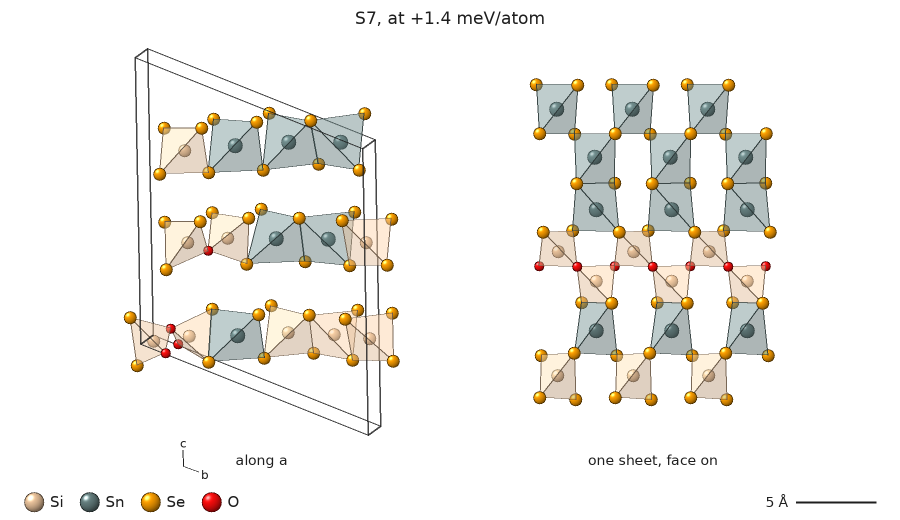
S7, at +1.4 meV/atom, seen along a (left) and as one sheet, face on (right), with its conventional cell outlined. Polyhedra are drawn round Si and Sn.

S8, with 45 atoms in the cell that was calculated:
P1; a 4.738, b 15.455, c 18.048, α 113.8, β 91.7, γ 98.0
Si 0.740 0.012 0.336
Si 0.382 0.192 0.048
Si 0.735 0.981 0.661
Si 0.844 0.219 0.404
Si 0.412 0.352 0.449
Si 0.752 0.039 0.997
Si 0.838 0.191 0.730
Si 0.067 0.612 0.214
Si 0.151 0.822 0.280
Sn 0.986 0.385 0.133
Sn 0.007 0.542 0.514
Sn 0.133 0.779 0.594
Sn 0.047 0.609 0.879
Sn 0.147 0.846 0.954
Sn 0.444 0.394 0.801
Se 0.974 0.113 0.286
Se 0.217 0.267 0.171
Se 0.811 0.506 0.257
Se 0.256 0.443 0.390
Se 0.347 0.725 0.326
Se 0.807 0.660 0.471
Se 0.966 0.925 0.389
Se 0.458 0.885 0.543
Se 0.599 0.120 0.453
Se 0.019 0.084 0.622
Se 0.651 0.282 0.676
Se 0.664 0.445 0.570
Se 0.251 0.507 0.750
Se 0.327 0.661 0.639
Se 0.821 0.721 0.834
Se 0.920 0.891 0.716
Se 0.492 0.924 0.885
Se 0.551 0.088 0.768
Se 0.057 0.113 0.939
Se 0.122 0.284 0.847
Se 0.618 0.304 0.010
Se 0.740 0.503 0.933
Se 0.275 0.516 0.105
Se 0.349 0.734 0.006
Se 0.855 0.710 0.173
Se 0.947 0.971 0.073
Se 0.430 0.911 0.226
O 0.575 0.118 0.059
O 0.627 0.286 0.391
O 0.132 0.287 0.461
Si has 4 Se/O at 1.63–2.29 Å; Sn has 4 Se at 2.52–2.57 Å.
Volume 26.49 Å³/atom. Energy +1.4 meV/atom.
By those neighbours, the Si polyhedra share corners and edges with one another and form isolated groups and chains; the Sn polyhedra share corners and edges with one another and form isolated groups and chains. All the bonds between cations and anions together form sheets.

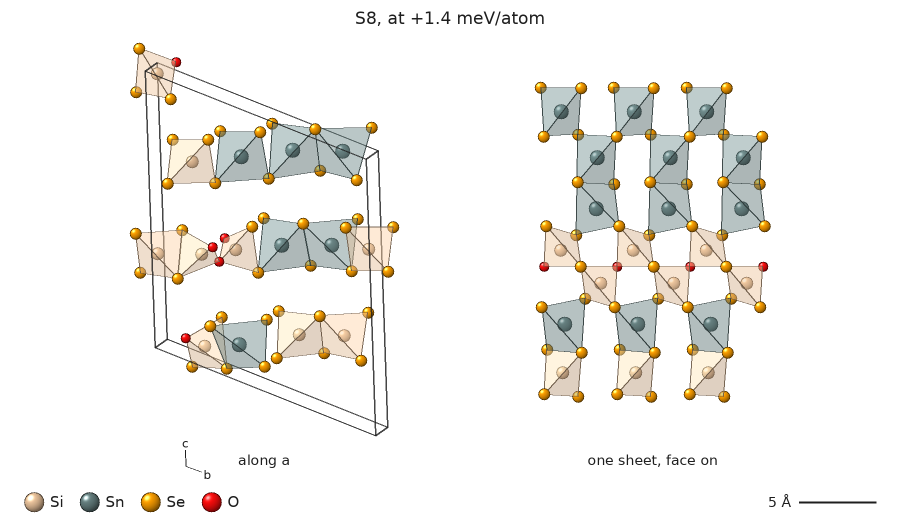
S8, at +1.4 meV/atom, seen along a (left) and as one sheet, face on (right), with its conventional cell outlined. Polyhedra are drawn round Si and Sn.

S9, with 45 atoms in the cell that was calculated:
P1; a 4.727, b 15.248, c 18.274, α 111.7, β 90.3, γ 98.8
Si 0.749 0.007 0.317
Si 0.816 0.219 0.072
Si 0.835 0.208 0.412
Si 0.388 0.342 0.463
Si 0.618 0.801 0.929
Si 0.718 0.010 0.998
Si 0.306 0.188 0.737
Si 0.412 0.398 0.805
Si 0.111 0.850 0.260
Sn 0.408 0.419 0.141
Sn 0.982 0.533 0.518
Sn 0.102 0.772 0.594
Sn 0.705 0.987 0.667
Sn 0.013 0.600 0.869
Sn 0.506 0.656 0.216
Se 0.523 0.108 0.105
Se 0.997 0.132 0.293
Se 0.078 0.305 0.188
Se 0.695 0.539 0.265
Se 0.240 0.433 0.401
Se 0.287 0.774 0.331
Se 0.796 0.655 0.473
Se 0.419 0.881 0.540
Se 0.608 0.082 0.440
Se 0.035 0.103 0.623
Se 0.601 0.295 0.699
Se 0.632 0.437 0.579
Se 0.225 0.489 0.750
Se 0.295 0.651 0.638
Se 0.802 0.710 0.817
Se 0.885 0.871 0.718
Se 0.436 0.908 0.890
Se 0.488 0.092 0.789
Se 0.006 0.121 0.964
Se 0.121 0.291 0.844
Se 0.640 0.317 0.022
Se 0.690 0.488 0.918
Se 0.190 0.535 0.098
Se 0.343 0.711 0.987
Se 0.860 0.742 0.149
Se 0.911 0.904 0.035
Se 0.425 0.938 0.211
O 0.607 0.277 0.409
O 0.925 0.924 0.320
O 0.106 0.273 0.475
Si has 4 Se/O at 1.62–2.28 Å; Sn has 4 Se at 2.53–2.57 Å.
Volume 26.82 Å³/atom. Energy +1.4 meV/atom.
By those neighbours, the Si polyhedra share corners and edges with one another and form isolated groups and chains; the Sn polyhedra share corners and edges with one another and form isolated groups and chains. All the bonds between cations and anions together form sheets.

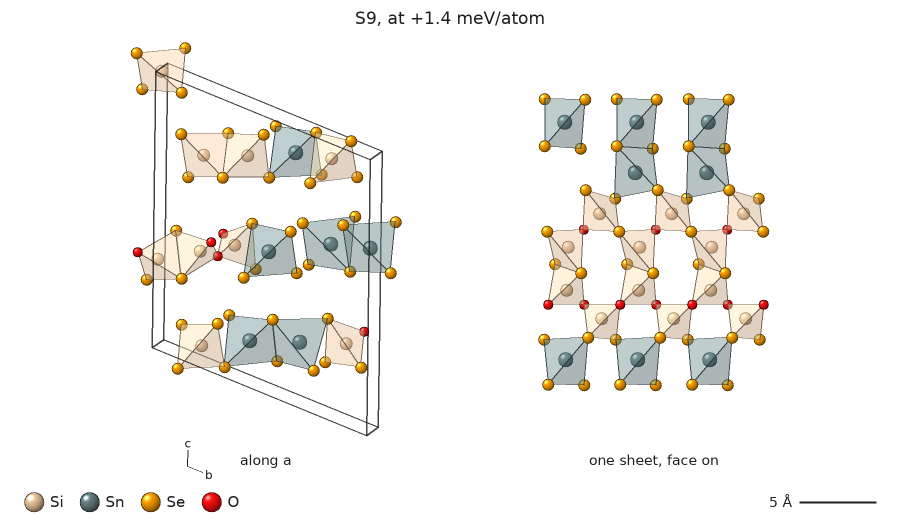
S9, at +1.4 meV/atom, seen along a (left) and as one sheet, face on (right), with its conventional cell outlined. Polyhedra are drawn round Si and Sn.

S10, with 45 atoms in the cell that was calculated:
P1; a 4.717, b 15.211, c 18.325, α 111.3, β 90.6, γ 98.6
Si 0.755 0.009 0.320
Si 0.819 0.220 0.072
Si 0.842 0.210 0.414
Si 0.394 0.344 0.464
Si 0.006 0.589 0.863
Si 0.715 0.012 0.999
Si 0.310 0.191 0.735
Si 0.414 0.400 0.803
Si 0.114 0.851 0.261
Sn 0.413 0.420 0.140
Sn 0.989 0.536 0.517
Sn 0.110 0.774 0.591
Sn 0.710 0.989 0.666
Sn 0.119 0.812 0.932
Sn 0.510 0.657 0.215
Se 0.522 0.110 0.105
Se 0.002 0.134 0.296
Se 0.084 0.306 0.187
Se 0.704 0.539 0.263
Se 0.243 0.434 0.400
Se 0.292 0.772 0.330
Se 0.805 0.657 0.470
Se 0.423 0.885 0.539
Se 0.616 0.084 0.442
Se 0.037 0.106 0.622
Se 0.599 0.298 0.697
Se 0.640 0.441 0.579
Se 0.208 0.496 0.755
Se 0.312 0.653 0.634
Se 0.813 0.689 0.815
Se 0.890 0.870 0.715
Se 0.446 0.925 0.885
Se 0.495 0.095 0.787
Se 0.011 0.121 0.965
Se 0.128 0.293 0.842
Se 0.642 0.318 0.021
Se 0.713 0.492 0.911
Se 0.198 0.537 0.097
Se 0.301 0.686 0.971
Se 0.863 0.745 0.151
Se 0.886 0.913 0.050
Se 0.427 0.943 0.214
O 0.613 0.279 0.411
O 0.930 0.925 0.322
O 0.114 0.275 0.476
Si has 4 Se/O at 1.62–2.29 Å; Sn has 4 Se at 2.52–2.57 Å.
Volume 26.85 Å³/atom. Energy +1.5 meV/atom.
By those neighbours, the Si polyhedra share corners and edges with one another and form isolated groups and chains; the Sn polyhedra share corners and edges with one another and form isolated groups and chains. All the bonds between cations and anions together form sheets.

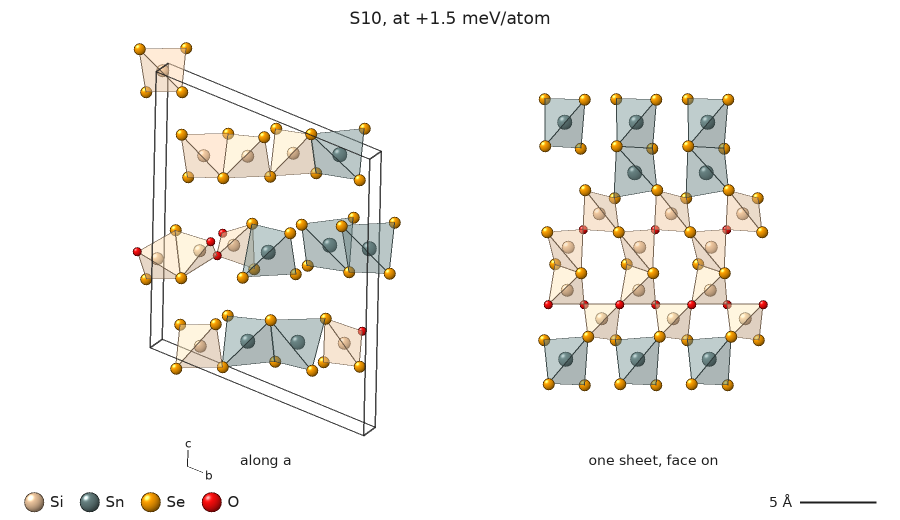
S10, at +1.5 meV/atom, seen along a (left) and as one sheet, face on (right), with its conventional cell outlined. Polyhedra are drawn round Si and Sn.

S11, with 45 atoms in the cell that was calculated:
P1; a 4.733, b 15.500, c 18.086, α 113.8, β 92.1, γ 97.9
Si 0.737 0.016 0.338
Si 0.390 0.193 0.054
Si 0.469 0.400 0.142
Si 0.734 0.983 0.664
Si 0.839 0.222 0.408
Si 0.407 0.355 0.454
Si 0.753 0.038 0.000
Si 0.838 0.193 0.735
Si 0.147 0.825 0.280
Sn 0.002 0.545 0.519
Sn 0.134 0.782 0.596
Sn 0.047 0.610 0.880
Sn 0.150 0.846 0.955
Sn 0.442 0.395 0.805
Sn 0.047 0.602 0.213
Se 0.969 0.118 0.290
Se 0.223 0.282 0.172
Se 0.736 0.494 0.262
Se 0.245 0.446 0.396
Se 0.354 0.734 0.333
Se 0.804 0.662 0.474
Se 0.965 0.929 0.390
Se 0.454 0.888 0.547
Se 0.597 0.122 0.455
Se 0.016 0.086 0.626
Se 0.647 0.284 0.681
Se 0.660 0.448 0.576
Se 0.250 0.506 0.753
Se 0.329 0.665 0.643
Se 0.821 0.722 0.835
Se 0.921 0.892 0.719
Se 0.491 0.926 0.887
Se 0.552 0.090 0.773
Se 0.055 0.117 0.945
Se 0.124 0.285 0.852
Se 0.666 0.309 0.030
Se 0.743 0.507 0.936
Se 0.270 0.493 0.092
Se 0.356 0.735 0.006
Se 0.844 0.719 0.170
Se 0.948 0.969 0.074
Se 0.426 0.916 0.228
O 0.571 0.114 0.062
O 0.622 0.290 0.396
O 0.129 0.290 0.466
Si has 4 Se/O at 1.63–2.29 Å; Sn has 4 Se at 2.52–2.57 Å.
Volume 26.58 Å³/atom. Energy +1.5 meV/atom.
By those neighbours, the Si polyhedra share corners and edges with one another and form isolated groups and chains; the Sn polyhedra share corners and edges with one another and form isolated groups and chains. All the bonds between cations and anions together form sheets.

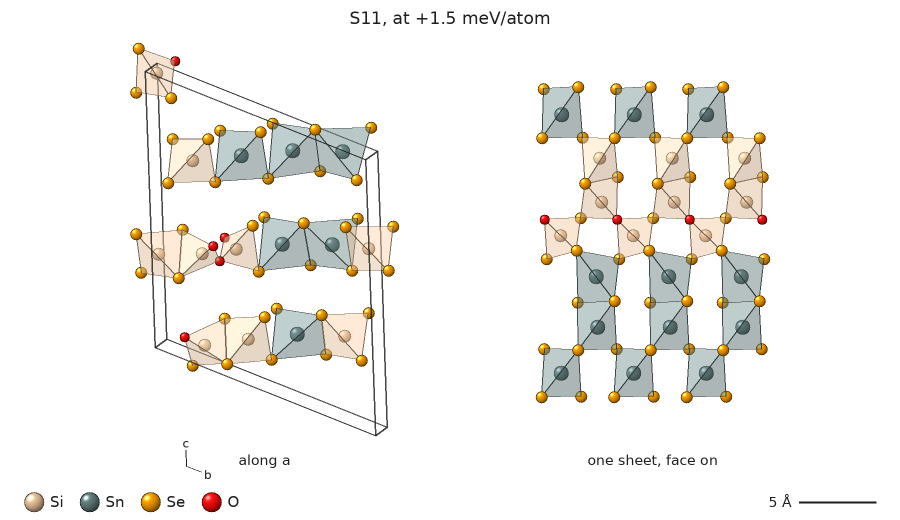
S11, at +1.5 meV/atom, seen along a (left) and as one sheet, face on (right), with its conventional cell outlined. Polyhedra are drawn round Si and Sn.

S12, with 45 atoms in the cell that was calculated:
P1; a 4.737, b 15.633, c 18.362, α 64.9, β 82.6, γ 81.4
Si 0.677 0.334 0.684
Si 0.821 0.847 0.934
Si 0.766 0.228 0.586
Si 0.404 0.129 0.528
Si 0.029 0.253 0.131
Si 0.130 0.113 0.062
Si 0.722 0.989 0.000
Si 0.435 0.383 0.189
Si 0.123 0.415 0.737
Sn 0.417 0.708 0.872
Sn 0.011 0.979 0.485
Sn 0.115 0.816 0.410
Sn 0.713 0.677 0.333
Sn 0.320 0.537 0.259
Sn 0.530 0.548 0.795
Se 0.536 0.987 0.892
Se 0.901 0.186 0.712
Se 0.091 0.863 0.818
Se 0.723 0.707 0.749
Se 0.225 0.988 0.602
Se 0.272 0.562 0.675
Se 0.823 0.818 0.535
Se 0.419 0.658 0.463
Se 0.520 0.373 0.562
Se 0.004 0.516 0.386
Se 0.092 0.261 0.478
Se 0.626 0.379 0.298
Se 0.661 0.125 0.417
Se 0.231 0.243 0.240
Se 0.332 0.971 0.366
Se 0.845 0.112 0.172
Se 0.904 0.836 0.283
Se 0.424 0.975 0.111
Se 0.534 0.693 0.203
Se 0.012 0.850 0.041
Se 0.148 0.524 0.140
Se 0.639 0.704 0.992
Se 0.734 0.391 0.079
Se 0.218 0.551 0.917
Se 0.322 0.252 0.022
Se 0.882 0.398 0.857
Se 0.927 0.127 0.951
O 0.587 0.145 0.590
O 0.903 0.404 0.682
O 0.404 0.338 0.748
Si has 4 Se/O at 1.62–2.29 Å; Sn has 4 Se at 2.52–2.57 Å.
Volume 26.99 Å³/atom. Energy +1.7 meV/atom.
By those neighbours, the Si polyhedra share corners and edges with one another and form chains; the Sn polyhedra share corners and edges with one another and form isolated groups and chains. All the bonds between cations and anions together form sheets.

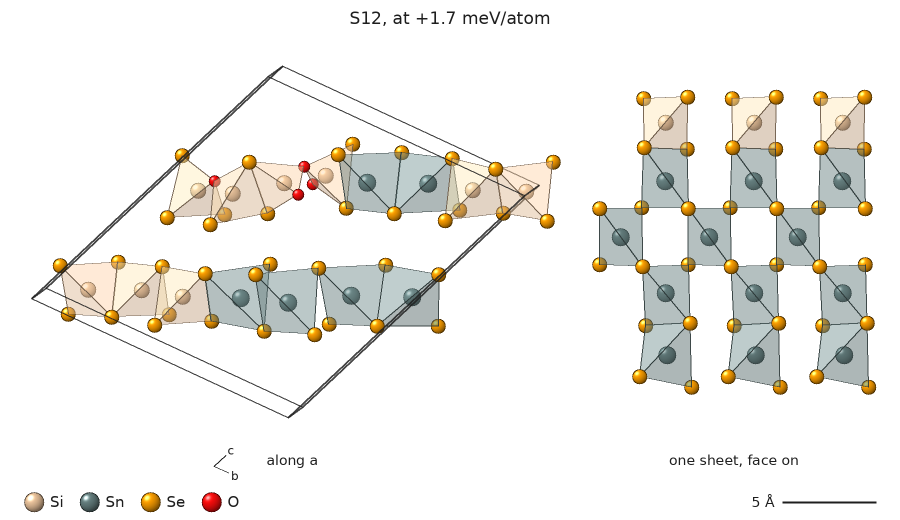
S12, at +1.7 meV/atom, seen along a (left) and as one sheet, face on (right), with its conventional cell outlined. Polyhedra are drawn round Si and Sn.

S13, with 45 atoms in the cell that was calculated:
P1; a 4.732, b 15.439, c 18.371, α 113.5, β 90.6, γ 98.6
Si 0.731 0.985 0.336
Si 0.834 0.220 0.067
Si 0.701 0.979 0.669
Si 0.850 0.189 0.379
Si 0.368 0.346 0.428
Si 0.028 0.614 0.871
Si 0.131 0.824 0.942
Si 0.729 0.011 0.001
Si 0.150 0.851 0.296
Sn 0.439 0.422 0.133
Sn 0.956 0.540 0.513
Sn 0.092 0.777 0.601
Sn 0.302 0.178 0.730
Sn 0.424 0.413 0.804
Sn 0.554 0.660 0.222
Se 0.547 0.118 0.107
Se 0.970 0.067 0.271
Se 0.104 0.315 0.181
Se 0.594 0.262 0.321
Se 0.750 0.536 0.257
Se 0.227 0.459 0.392
Se 0.291 0.749 0.344
Se 0.765 0.665 0.480
Se 0.433 0.883 0.554
Se 0.631 0.107 0.447
Se 0.959 0.069 0.612
Se 0.602 0.292 0.682
Se 0.623 0.418 0.548
Se 0.199 0.521 0.755
Se 0.263 0.652 0.639
Se 0.837 0.719 0.834
Se 0.872 0.884 0.722
Se 0.424 0.915 0.893
Se 0.538 0.077 0.784
Se 0.017 0.112 0.961
Se 0.112 0.300 0.850
Se 0.653 0.311 0.012
Se 0.762 0.523 0.924
Se 0.251 0.545 0.095
Se 0.321 0.719 0.979
Se 0.910 0.765 0.174
Se 0.934 0.919 0.051
O 0.936 0.918 0.353
O 0.109 0.270 0.437
O 0.435 0.917 0.287
Si has 4 Se/O at 1.62–2.28 Å; Sn has 4 Se at 2.52–2.57 Å.
Volume 26.96 Å³/atom. Energy +1.8 meV/atom.
By those neighbours, the Si polyhedra share corners and edges with one another and form isolated groups and chains; the Sn polyhedra share edges with one another and form isolated groups. All the bonds between cations and anions together form sheets.

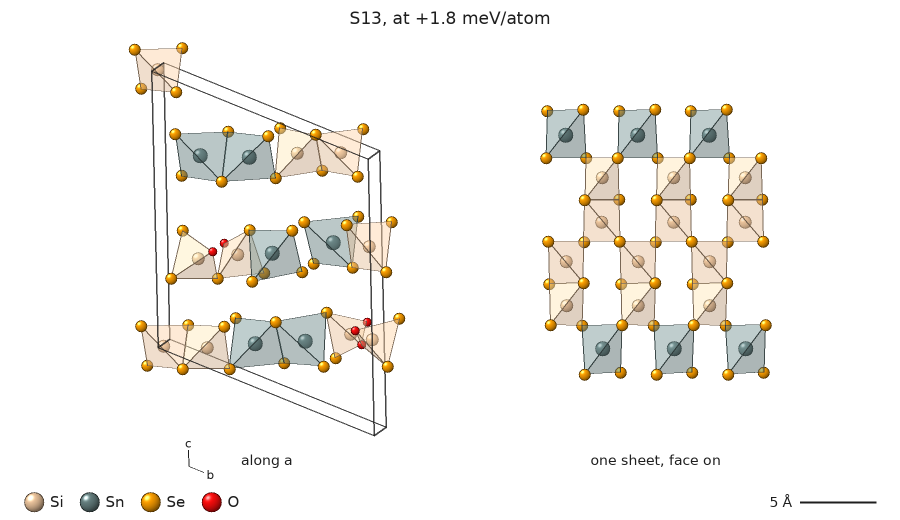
S13, at +1.8 meV/atom, seen along a (left) and as one sheet, face on (right), with its conventional cell outlined. Polyhedra are drawn round Si and Sn.

S14, with 45 atoms in the cell that was calculated:
P1; a 4.729, b 15.616, c 18.183, α 114.8, β 92.0, γ 98.1
Si 0.438 0.414 0.473
Si 0.338 0.208 0.407
Si 0.738 0.017 0.346
Si 0.006 0.547 0.515
Si 0.511 0.446 0.131
Si 0.387 0.241 0.082
Si 0.029 0.602 0.181
Si 0.428 0.383 0.792
Si 0.327 0.175 0.726
Sn 0.721 0.973 0.657
Sn 0.151 0.823 0.943
Sn 0.034 0.585 0.859
Sn 0.604 0.735 0.577
Sn 0.764 0.037 0.018
Sn 0.622 0.793 0.265
Se 0.461 0.922 0.887
Se 0.925 0.859 0.702
Se 0.826 0.701 0.817
Se 0.260 0.645 0.637
Se 0.244 0.472 0.736
Se 0.611 0.274 0.685
Se 0.199 0.318 0.523
Se 0.047 0.077 0.608
Se 0.559 0.120 0.458
Se 0.400 0.850 0.532
Se 0.928 0.919 0.391
Se 0.844 0.633 0.453
Se 0.292 0.679 0.305
Se 0.575 0.306 0.357
Se 0.259 0.365 0.192
Se 0.022 0.108 0.298
Se 0.574 0.156 0.142
Se 0.429 0.918 0.234
Se 0.957 0.929 0.072
Se 0.884 0.710 0.142
Se 0.360 0.706 0.984
Se 0.250 0.517 0.072
Se 0.713 0.481 0.909
Se 0.669 0.325 0.029
Se 0.147 0.284 0.833
Se 0.086 0.141 0.969
Se 0.512 0.086 0.781
O 0.727 0.485 0.530
O 0.218 0.479 0.459
O 0.770 0.529 0.193
Si has 4 Se/O at 1.63–2.29 Å; Sn has 4 Se at 2.52–2.57 Å.
Volume 26.67 Å³/atom. Energy +1.9 meV/atom.
By those neighbours, the Si polyhedra share corners and edges with one another and form isolated groups and chains; the Sn polyhedra share corners and edges with one another and form isolated groups and chains. All the bonds between cations and anions together form sheets.

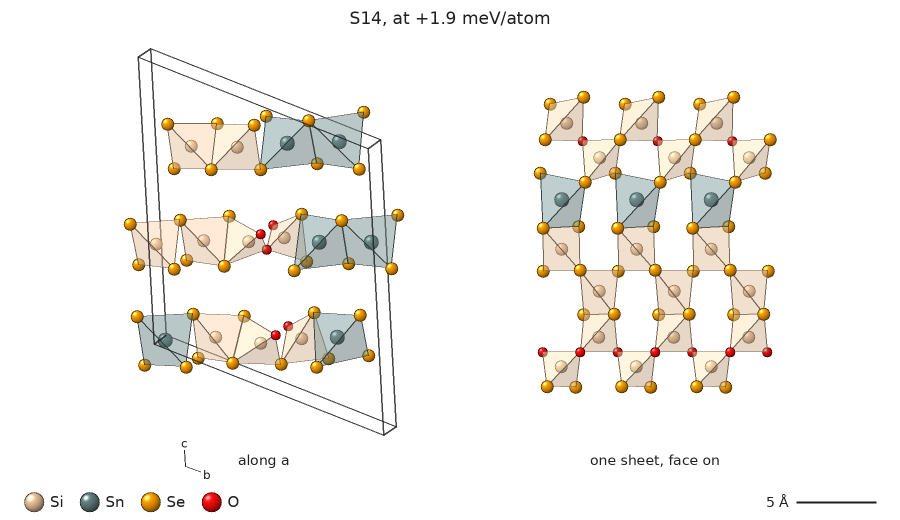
S14, at +1.9 meV/atom, seen along a (left) and as one sheet, face on (right), with its conventional cell outlined. Polyhedra are drawn round Si and Sn.

S15, with 45 atoms in the cell that was calculated:
P1; a 4.727, b 15.574, c 18.066, α 114.4, β 92.0, γ 97.8
Si 0.745 0.018 0.338
Si 0.384 0.195 0.054
Si 0.467 0.402 0.143
Si 0.727 0.984 0.663
Si 0.844 0.225 0.409
Si 0.411 0.358 0.456
Si 0.747 0.039 0.999
Si 0.829 0.193 0.734
Si 0.044 0.592 0.210
Sn 0.005 0.547 0.521
Sn 0.130 0.783 0.598
Sn 0.036 0.611 0.884
Sn 0.145 0.848 0.956
Sn 0.434 0.396 0.806
Sn 0.154 0.815 0.276
Se 0.984 0.121 0.292
Se 0.225 0.285 0.174
Se 0.766 0.498 0.258
Se 0.249 0.447 0.397
Se 0.342 0.698 0.322
Se 0.800 0.661 0.476
Se 0.949 0.933 0.396
Se 0.449 0.885 0.545
Se 0.595 0.125 0.454
Se 0.007 0.086 0.624
Se 0.639 0.285 0.680
Se 0.663 0.451 0.578
Se 0.241 0.508 0.755
Se 0.328 0.669 0.646
Se 0.811 0.721 0.837
Se 0.918 0.897 0.720
Se 0.485 0.925 0.886
Se 0.542 0.091 0.771
Se 0.048 0.117 0.944
Se 0.115 0.286 0.852
Se 0.654 0.309 0.028
Se 0.732 0.507 0.939
Se 0.241 0.494 0.099
Se 0.346 0.739 0.010
Se 0.833 0.682 0.158
Se 0.944 0.973 0.075
Se 0.464 0.917 0.222
O 0.564 0.116 0.062
O 0.626 0.293 0.397
O 0.132 0.293 0.468
Si has 4 Se/O at 1.63–2.29 Å; Sn has 4 Se at 2.52–2.57 Å.
Volume 26.53 Å³/atom. Energy +1.9 meV/atom.
By those neighbours, the Si polyhedra share corners and edges with one another and form isolated groups and chains; the Sn polyhedra share corners and edges with one another and form isolated groups and chains. All the bonds between cations and anions together form sheets.

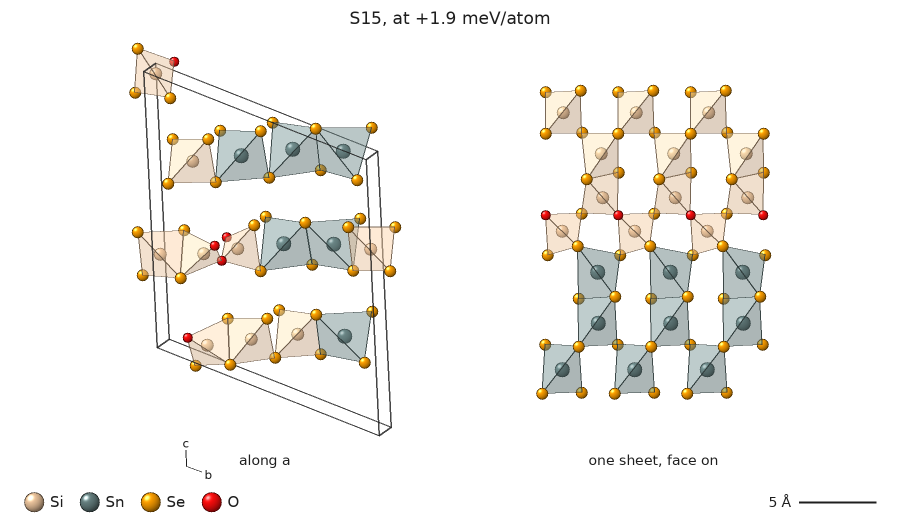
S15, at +1.9 meV/atom, seen along a (left) and as one sheet, face on (right), with its conventional cell outlined. Polyhedra are drawn round Si and Sn.

S16, with 45 atoms in the cell that was calculated:
P1; a 4.729, b 15.311, c 18.302, α 112.3, β 90.5, γ 98.6
Si 0.765 0.005 0.321
Si 0.851 0.208 0.416
Si 0.405 0.342 0.468
Si 0.017 0.585 0.867
Si 0.123 0.794 0.935
Si 0.227 0.004 0.002
Si 0.321 0.188 0.739
Si 0.424 0.398 0.807
Si 0.127 0.848 0.264
Sn 0.828 0.204 0.070
Sn 0.428 0.417 0.144
Sn 0.999 0.534 0.524
Sn 0.118 0.772 0.600
Sn 0.722 0.987 0.671
Sn 0.523 0.655 0.219
Se 0.499 0.093 0.117
Se 0.009 0.130 0.297
Se 0.115 0.310 0.198
Se 0.718 0.539 0.267
Se 0.255 0.432 0.406
Se 0.304 0.773 0.335
Se 0.812 0.653 0.478
Se 0.429 0.879 0.544
Se 0.627 0.083 0.444
Se 0.049 0.100 0.625
Se 0.608 0.294 0.700
Se 0.650 0.438 0.584
Se 0.219 0.493 0.758
Se 0.318 0.653 0.643
Se 0.834 0.690 0.827
Se 0.905 0.874 0.724
Se 0.412 0.899 0.896
Se 0.510 0.096 0.792
Se 0.042 0.096 0.949
Se 0.136 0.293 0.845
Se 0.644 0.318 0.019
Se 0.722 0.491 0.916
Se 0.208 0.533 0.100
Se 0.306 0.689 0.974
Se 0.874 0.740 0.153
Se 0.938 0.898 0.041
Se 0.440 0.935 0.215
O 0.624 0.277 0.413
O 0.944 0.924 0.325
O 0.124 0.273 0.479
Si has 4 Se/O at 1.62–2.28 Å; Sn has 4 Se at 2.52–2.57 Å.
Volume 26.87 Å³/atom. Energy +1.9 meV/atom.
By those neighbours, the Si polyhedra share corners and edges with one another and form chains; the Sn polyhedra share corners and edges with one another and form chains. All the bonds between cations and anions together form sheets.

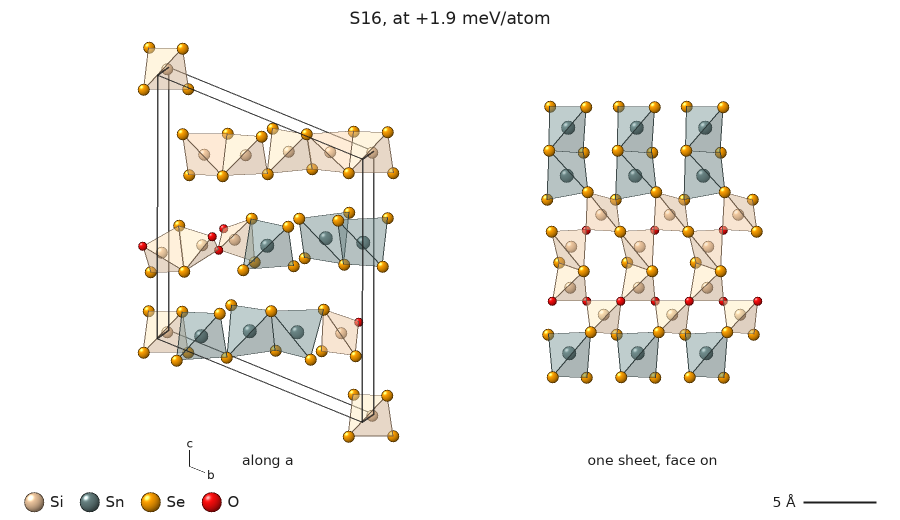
S16, at +1.9 meV/atom, seen along a (left) and as one sheet, face on (right), with its conventional cell outlined. Polyhedra are drawn round Si and Sn.

S17, with 45 atoms in the cell that was calculated:
P1; a 4.739, b 15.451, c 17.937, α 113.3, β 91.0, γ 98.5
Si 0.737 0.013 0.331
Si 0.366 0.197 0.046
Si 0.729 0.979 0.658
Si 0.839 0.219 0.399
Si 0.408 0.352 0.444
Si 0.725 0.041 0.998
Si 0.836 0.188 0.725
Si 0.063 0.614 0.210
Si 0.149 0.824 0.275
Sn 0.971 0.388 0.129
Sn 0.003 0.542 0.509
Sn 0.124 0.779 0.592
Sn 0.053 0.606 0.873
Sn 0.652 0.820 0.943
Sn 0.444 0.391 0.794
Se 0.975 0.115 0.281
Se 0.200 0.272 0.170
Se 0.798 0.510 0.254
Se 0.256 0.445 0.385
Se 0.341 0.726 0.321
Se 0.803 0.661 0.468
Se 0.959 0.926 0.385
Se 0.455 0.884 0.540
Se 0.592 0.119 0.447
Se 0.018 0.081 0.617
Se 0.652 0.280 0.670
Se 0.655 0.443 0.566
Se 0.247 0.502 0.742
Se 0.314 0.660 0.636
Se 0.867 0.716 0.817
Se 0.908 0.889 0.715
Se 0.431 0.928 0.892
Se 0.544 0.086 0.765
Se 0.044 0.114 0.938
Se 0.118 0.281 0.842
Se 0.608 0.307 0.006
Se 0.742 0.498 0.926
Se 0.269 0.519 0.100
Se 0.345 0.720 0.004
Se 0.857 0.714 0.168
Se 0.916 0.962 0.065
Se 0.431 0.914 0.221
O 0.560 0.124 0.060
O 0.624 0.287 0.386
O 0.126 0.287 0.456
Si has 4 Se/O at 1.63–2.29 Å; Sn has 4 Se at 2.52–2.57 Å.
Volume 26.43 Å³/atom. Energy +2.0 meV/atom.
By those neighbours, the Si polyhedra share corners and edges with one another and form isolated groups and chains; the Sn polyhedra share corners and edges with one another and form isolated groups and chains. All the bonds between cations and anions together form sheets.

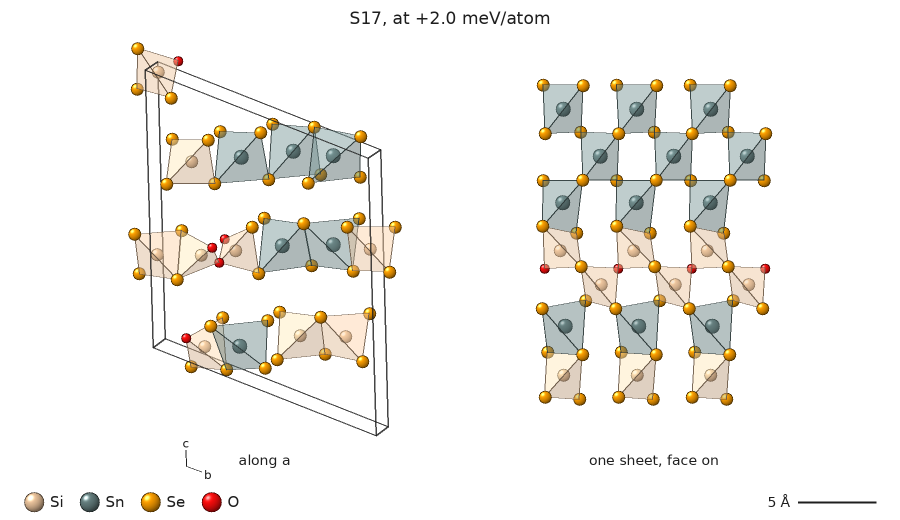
S17, at +2.0 meV/atom, seen along a (left) and as one sheet, face on (right), with its conventional cell outlined. Polyhedra are drawn round Si and Sn.

S18, with 45 atoms in the cell that was calculated:
P1; a 4.725, b 15.658, c 18.131, α 115.2, β 91.4, γ 98.0
Si 0.761 0.050 0.352
Si 0.342 0.199 0.069
Si 0.448 0.409 0.141
Si 0.130 0.801 0.593
Si 0.709 0.990 0.663
Si 0.861 0.257 0.421
Si 0.424 0.390 0.465
Si 0.794 0.197 0.752
Si 0.429 0.353 0.804
Sn 0.013 0.577 0.525
Sn 0.033 0.544 0.845
Sn 0.137 0.781 0.921
Sn 0.738 0.997 0.997
Sn 0.044 0.610 0.203
Sn 0.160 0.846 0.281
Se 0.529 0.110 0.123
Se 0.014 0.150 0.306
Se 0.168 0.308 0.181
Se 0.724 0.511 0.258
Se 0.263 0.474 0.402
Se 0.368 0.734 0.327
Se 0.834 0.695 0.481
Se 0.954 0.961 0.405
Se 0.412 0.896 0.547
Se 0.615 0.159 0.469
Se 0.962 0.105 0.633
Se 0.670 0.489 0.587
Se 0.234 0.415 0.726
Se 0.336 0.709 0.643
Se 0.835 0.653 0.794
Se 0.930 0.897 0.706
Se 0.442 0.883 0.865
Se 0.521 0.084 0.778
Se 0.057 0.105 0.951
Se 0.127 0.278 0.861
Se 0.634 0.300 0.032
Se 0.690 0.470 0.916
Se 0.256 0.493 0.082
Se 0.362 0.671 0.965
Se 0.844 0.722 0.155
Se 0.927 0.887 0.050
Se 0.475 0.955 0.234
O 0.642 0.322 0.408
O 0.146 0.327 0.480
O 0.613 0.274 0.742
Si has 4 Se/O at 1.63–2.29 Å; Sn has 4 Se at 2.52–2.57 Å.
Volume 26.59 Å³/atom. Energy +2.0 meV/atom.
By those neighbours, the Si polyhedra share corners and edges with one another and form isolated groups and chains; the Sn polyhedra share corners and edges with one another and form isolated groups and chains. All the bonds between cations and anions together form sheets.

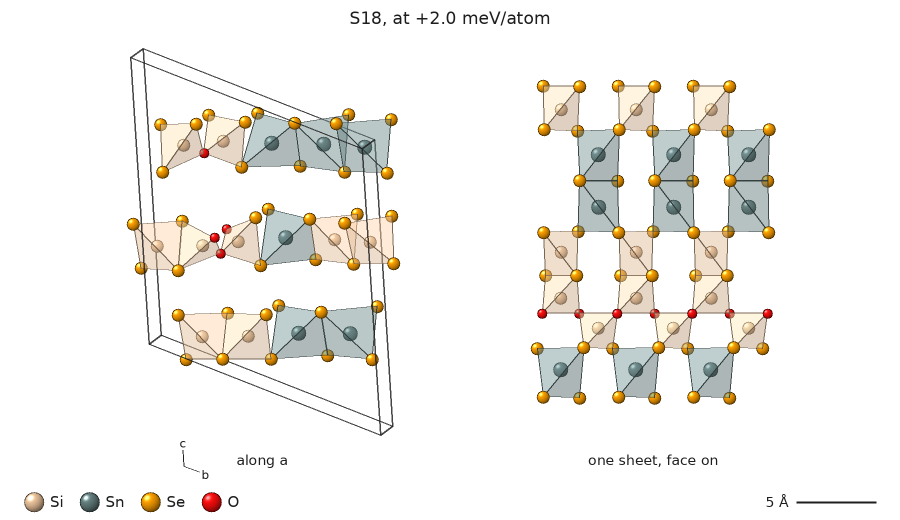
S18, at +2.0 meV/atom, seen along a (left) and as one sheet, face on (right), with its conventional cell outlined. Polyhedra are drawn round Si and Sn.

S19, with 45 atoms in the cell that was calculated:
P1; a 4.740, b 15.555, c 18.099, α 114.4, β 91.5, γ 98.2
Si 0.388 0.185 0.053
Si 0.127 0.783 0.600
Si 0.722 0.973 0.662
Si 0.850 0.236 0.411
Si 0.419 0.370 0.457
Si 0.748 0.029 0.998
Si 0.823 0.182 0.731
Si 0.042 0.608 0.215
Si 0.144 0.815 0.279
Sn 0.742 0.015 0.339
Sn 0.456 0.407 0.146
Sn 0.013 0.558 0.524
Sn 0.032 0.600 0.881
Sn 0.143 0.837 0.954
Sn 0.428 0.385 0.803
Se 0.983 0.135 0.290
Se 0.217 0.268 0.174
Se 0.786 0.518 0.271
Se 0.265 0.461 0.400
Se 0.344 0.718 0.323
Se 0.828 0.682 0.488
Se 0.988 0.918 0.395
Se 0.416 0.874 0.550
Se 0.610 0.144 0.466
Se 0.997 0.074 0.621
Se 0.636 0.274 0.679
Se 0.665 0.463 0.580
Se 0.237 0.496 0.752
Se 0.322 0.686 0.647
Se 0.811 0.711 0.835
Se 0.935 0.883 0.712
Se 0.487 0.915 0.885
Se 0.541 0.080 0.771
Se 0.053 0.108 0.943
Se 0.109 0.275 0.849
Se 0.662 0.297 0.022
Se 0.724 0.497 0.935
Se 0.212 0.512 0.099
Se 0.338 0.727 0.006
Se 0.835 0.705 0.173
Se 0.939 0.962 0.073
Se 0.396 0.900 0.219
O 0.565 0.105 0.060
O 0.635 0.305 0.400
O 0.138 0.305 0.469
Si has 4 Se/O at 1.62–2.29 Å; Sn has 4 Se at 2.52–2.57 Å.
Volume 26.61 Å³/atom. Energy +2.1 meV/atom.
By those neighbours, the Si polyhedra share corners and edges with one another and form isolated groups and chains; the Sn polyhedra share corners and edges with one another and form isolated groups and chains. All the bonds between cations and anions together form sheets.

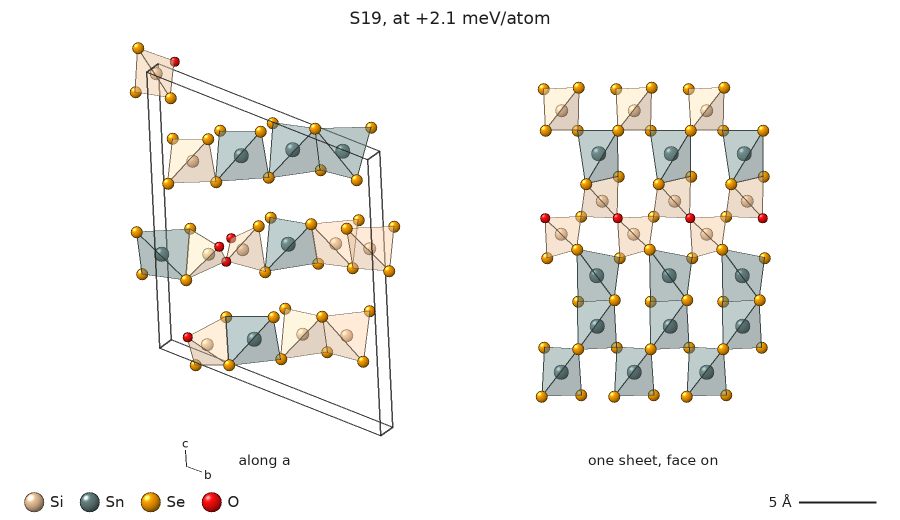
S19, at +2.1 meV/atom, seen along a (left) and as one sheet, face on (right), with its conventional cell outlined. Polyhedra are drawn round Si and Sn.

S20, with 45 atoms in the cell that was calculated:
P1; a 4.753, b 15.528, c 18.064, α 114.4, β 91.5, γ 98.3
Si 0.333 0.165 0.059
Si 0.751 0.007 0.667
Si 0.793 0.218 0.419
Si 0.436 0.375 0.474
Si 0.764 0.032 0.013
Si 0.852 0.216 0.741
Si 0.441 0.405 0.804
Si 0.040 0.587 0.195
Si 0.141 0.795 0.259
Sn 0.727 0.997 0.329
Sn 0.443 0.387 0.133
Sn 0.043 0.567 0.517
Sn 0.151 0.804 0.593
Sn 0.040 0.604 0.868
Sn 0.168 0.843 0.948
Se 0.963 0.134 0.298
Se 0.201 0.266 0.181
Se 0.787 0.502 0.255
Se 0.246 0.442 0.398
Se 0.348 0.698 0.301
Se 0.848 0.678 0.466
Se 0.972 0.891 0.376
Se 0.472 0.915 0.548
Se 0.517 0.108 0.451
Se 0.035 0.112 0.631
Se 0.130 0.296 0.528
Se 0.633 0.306 0.692
Se 0.698 0.490 0.587
Se 0.269 0.495 0.747
Se 0.372 0.692 0.638
Se 0.848 0.721 0.823
Se 0.935 0.912 0.717
Se 0.514 0.938 0.891
Se 0.578 0.112 0.780
Se 0.158 0.313 0.854
Se 0.575 0.259 0.005
Se 0.707 0.506 0.923
Se 0.194 0.485 0.079
Se 0.364 0.726 0.992
Se 0.839 0.685 0.151
Se 0.919 0.942 0.072
Se 0.397 0.885 0.203
O 0.549 0.098 0.071
O 0.619 0.298 0.412
O 0.044 0.097 0.002
Si has 4 Se/O at 1.63–2.28 Å; Sn has 4 Se at 2.51–2.57 Å.
Volume 26.58 Å³/atom. Energy +2.1 meV/atom.
By those neighbours, the Si polyhedra share corners and edges with one another and form isolated groups and chains; the Sn polyhedra share edges with one another and form isolated groups. All the bonds between cations and anions together form sheets.

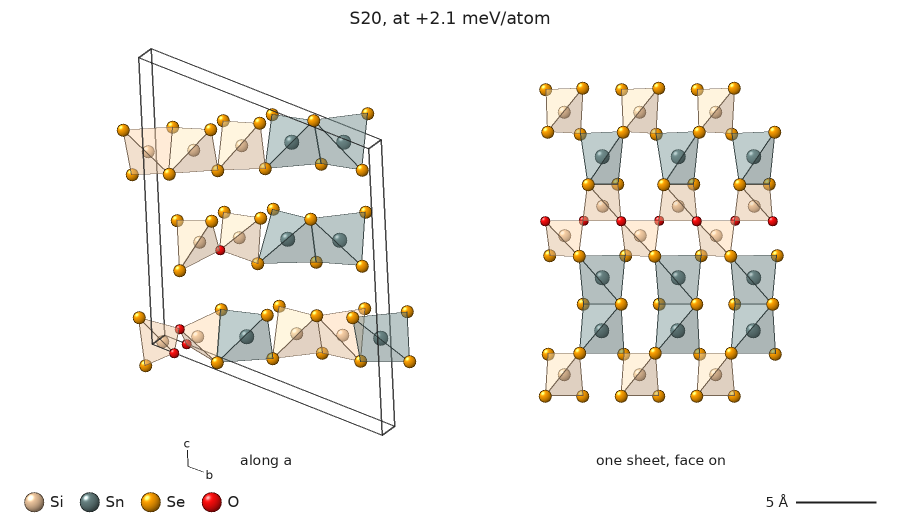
S20, at +2.1 meV/atom, seen along a (left) and as one sheet, face on (right), with its conventional cell outlined. Polyhedra are drawn round Si and Sn.

S21, with 45 atoms in the cell that was calculated:
P1; a 4.719, b 15.250, c 18.411, α 111.7, β 90.9, γ 98.4
Si 0.760 0.003 0.317
Si 0.820 0.238 0.078
Si 0.408 0.427 0.143
Si 0.847 0.204 0.411
Si 0.400 0.338 0.461
Si 0.721 0.030 0.006
Si 0.309 0.185 0.731
Si 0.413 0.393 0.800
Si 0.119 0.845 0.259
Sn 0.993 0.529 0.515
Sn 0.109 0.768 0.591
Sn 0.712 0.984 0.663
Sn 0.009 0.593 0.865
Sn 0.128 0.828 0.938
Sn 0.517 0.652 0.213
Se 0.532 0.128 0.113
Se 0.005 0.127 0.293
Se 0.116 0.327 0.188
Se 0.689 0.526 0.254
Se 0.246 0.428 0.399
Se 0.297 0.767 0.329
Se 0.804 0.649 0.470
Se 0.420 0.877 0.537
Se 0.623 0.079 0.439
Se 0.036 0.098 0.618
Se 0.602 0.292 0.695
Se 0.648 0.434 0.576
Se 0.234 0.488 0.747
Se 0.312 0.648 0.633
Se 0.813 0.712 0.819
Se 0.893 0.867 0.714
Se 0.451 0.941 0.892
Se 0.496 0.090 0.783
Se 0.006 0.139 0.971
Se 0.123 0.286 0.837
Se 0.611 0.336 0.035
Se 0.684 0.484 0.914
Se 0.205 0.526 0.099
Se 0.330 0.710 0.983
Se 0.868 0.737 0.149
Se 0.903 0.933 0.056
Se 0.430 0.934 0.212
O 0.618 0.273 0.408
O 0.935 0.919 0.320
O 0.120 0.269 0.473
Si has 4 Se/O at 1.62–2.29 Å; Sn has 4 Se at 2.53–2.57 Å.
Volume 26.98 Å³/atom. Energy +2.3 meV/atom.

S22, with 45 atoms in the cell that was calculated:
P1; a 4.734, b 15.594, c 18.202, α 114.8, β 91.2, γ 98.2
Si 0.760 0.029 0.342
Si 0.343 0.201 0.067
Si 0.451 0.411 0.140
Si 0.727 0.997 0.665
Si 0.864 0.236 0.414
Si 0.428 0.369 0.459
Si 0.805 0.203 0.755
Si 0.438 0.357 0.808
Si 0.167 0.837 0.277
Sn 0.021 0.559 0.519
Sn 0.148 0.795 0.589
Sn 0.040 0.547 0.848
Sn 0.136 0.784 0.922
Sn 0.739 0.999 0.996
Sn 0.048 0.613 0.206
Se 0.530 0.111 0.121
Se 0.007 0.131 0.297
Se 0.167 0.308 0.178
Se 0.725 0.511 0.258
Se 0.266 0.454 0.396
Se 0.365 0.743 0.325
Se 0.829 0.669 0.467
Se 0.978 0.938 0.389
Se 0.463 0.906 0.544
Se 0.620 0.135 0.460
Se 0.986 0.115 0.638
Se 0.675 0.469 0.580
Se 0.244 0.420 0.731
Se 0.352 0.685 0.638
Se 0.835 0.655 0.796
Se 0.920 0.902 0.711
Se 0.442 0.885 0.865
Se 0.526 0.087 0.778
Se 0.060 0.108 0.950
Se 0.134 0.282 0.865
Se 0.637 0.304 0.032
Se 0.697 0.474 0.920
Se 0.265 0.499 0.084
Se 0.363 0.675 0.968
Se 0.870 0.734 0.165
Se 0.927 0.890 0.049
Se 0.451 0.932 0.231
O 0.646 0.302 0.403
O 0.149 0.305 0.473
O 0.624 0.281 0.747
Si has 4 Se/O at 1.63–2.29 Å; Sn has 4 Se at 2.53–2.57 Å.
Volume 26.71 Å³/atom. Energy +2.3 meV/atom.

The lowest state's formation energy from the elements is -0.700 eV per atom. It lies at +56.8 meV/atom against the lowest mixture of the competing phases that were tried. At 0 K in this potential, Si3Sn2Se9O is unstable against decomposition into SiO2, SnSe2 and SiSe2. In this potential, at 100, 200, 300, 450, 600, 750 and 900 K Si3Sn2Se9O is unstable, and would split into SiO2, SiSe2 and SnSe2.
